# The orderings of KV12Ag2Au9O36 on framework F3

The nominal charges in KV12Ag2Au9O36 are K +1, V +5, Ag +1, Au +1 and O -2. This lists ways in which its elements can be arranged on one framework, each relaxed, atoms and cell together. These energies come from a learned interatomic potential, not from DFT, and are for static structures at zero pressure.

Framework F3 was taken from state S3. In its cell of 60 atoms, K, Ag and Au share sites, which gives 660 arrangements. With the shared sites taken as alike it has space group P1, and 1 symmetry operations map the cell on itself. Symmetry leaves 660 distinct ones, and all were relaxed. In 96 the atoms left the framework as they relaxed.

The mean cell, in Å and degrees: a 7.559, b 9.764, c 13.382, α 104.4, β 99.1, γ 104.3
Its other atoms, in fractional coordinates:
V 0.521 0.851 0.529
V 0.648 0.834 0.033
V 0.090 0.772 0.459
V 0.017 0.854 0.962
V 0.184 0.517 0.528
V 0.317 0.502 0.036
V 0.755 0.437 0.455
V 0.686 0.522 0.964
V 0.857 0.181 0.524
V 0.988 0.169 0.038
V 0.426 0.099 0.450
V 0.357 0.190 0.968
O 0.607 0.756 0.447
O 0.490 0.865 0.956
O 0.007 0.871 0.540
O 0.166 0.828 0.048
O 0.643 0.875 0.658
O 0.308 0.592 0.167
O 0.974 0.740 0.330
O 0.370 0.102 0.838
O 0.317 0.908 0.456
O 0.788 0.715 0.956
O 0.297 0.714 0.531
O 0.870 0.973 0.029
O 0.263 0.424 0.440
O 0.160 0.523 0.953
O 0.662 0.519 0.539
O 0.842 0.504 0.050
O 0.306 0.531 0.655
O 0.984 0.247 0.171
O 0.649 0.429 0.329
O 0.039 0.768 0.834
O 0.979 0.580 0.464
O 0.461 0.384 0.964
O 0.958 0.378 0.527
O 0.538 0.639 0.034
O 0.944 0.088 0.441
O 0.838 0.206 0.960
O 0.347 0.201 0.530
O 0.512 0.166 0.051
O 0.974 0.199 0.652
O 0.652 0.918 0.165
O 0.303 0.060 0.319
O 0.701 0.428 0.836
O 0.648 0.232 0.439
O 0.130 0.052 0.964
O 0.632 0.048 0.527
O 0.215 0.308 0.042
The shared sites:
1 0.524 0.988 0.765
2 0.470 0.517 0.260
3 0.309 0.833 0.235
4 0.178 0.137 0.729
5 0.201 0.656 0.764
6 0.135 0.158 0.255
7 0.972 0.488 0.239
8 0.845 0.807 0.729
9 0.853 0.302 0.766
10 0.796 0.829 0.258
11 0.648 0.159 0.243
12 0.512 0.465 0.728

Each line gives the elements on the shared sites in that order, the space group before relaxing if it isn't P1, the number of arrangements that symmetry makes the same as this one, the relaxed volume in Å³/atom, and the energy in meV per atom above the lowest state of KV12Ag2Au9O36 that the search found. These are the 100 lowest of the 660, in no order.

Au Au Au Ag Au K Au Au Au Ag Au Au, ×1, 14.86, +10.2
Ag Au Ag Au Au Au Au Au Au Au K Au, ×1, 14.83, +11.1
Au Au K Au Au Au Ag Au Au Au Ag Au, ×1, 14.77, +2.4
Au Au Au Au Au Ag Au Au Au K Au Ag, ×1, 14.87, +14.4
Au Ag Au Au Au Ag Au Au Au K Au Au, ×1, 14.76, +2.4, left the framework
Au Au Au Au Au Au Ag Au Ag Au K Au, ×1, 14.85, +14.4
Au Au K Au Ag Au Au Au Au Au Ag Au, ×1, 14.83, +13.7
Au Ag Au Ag Au Au Au Au Au K Au Au, ×1, 14.85, +11.3
Au Au Au Au Ag Ag Au Au Au K Au Au, ×1, 14.88, +14.0
Au Au Au Au Au K Au Au Au Ag Ag Au, ×1, 14.83, +12.0
Au Au K Ag Au Au Ag Au Au Au Au Au, ×1, 14.76, +9.6
Au Au Ag Au Au Au K Au Ag Au Au Au, ×1, 14.83, +13.7
Au Au Ag Au Au Au K Au Au Au Ag Au, ×1, 14.77, +2.4
Au Ag Au Au Au Au Au Au Ag K Au Au, ×1, 14.85, +11.2
Au Au Au Au Au Ag Ag Au Au Au K Au, ×1, 14.87, +14.0
Au Au Au Au Au K Au Au Ag Ag Au Au, ×1, 14.96, +12.1
Au Au K Au Au Au Ag Au Au Ag Au Au, ×1, 14.92, +12.3
Au Au Ag Ag Au Au K Au Au Au Au Au, ×1, 14.90, +14.4
Au Ag K Au Au Au Au Au Au Ag Au Au, ×1, 14.82, +14.3
Au Au Ag Au Au Au Au Ag Au Au K Au, ×1, 14.92, +11.7
Au Ag Au Au Au Ag Au Au Au Au K Au, ×1, 14.91, +14.4
Au Au Au Au Au Ag Au Au Au Au K Ag, ×1, 14.88, +13.7
Au Ag Au Au Au K Au Au Au Au Au Ag, ×1, 14.84, +14.4
Au Au K Au Au Au Ag Au Ag Au Au Au, ×1, 14.84, +10.3
Au Ag Au Au Au Au K Ag Au Au Au Au, ×1, 14.88, +13.7
Ag Ag Au Au Au Au Au Au Au K Au Au, ×1, 14.96, +12.1
Au K Au Au Au Ag Ag Au Au Au Au Au, ×1, 14.83, +12.0
Au Au Au Au Ag Au K Au Au Au Ag Au, ×1, 14.85, +10.5
Au Au Ag Au Au Ag Au Au Au Au K Au, ×1, 14.92, +12.3
Au Ag Au Au Au Ag K Au Au Au Au Au, ×1, 14.83, +14.3
Au K Au Au Ag Ag Au Au Au Au Au Au, ×1, 14.96, +12.1
Au Au Ag Au Au Au K Ag Au Au Au Au, ×1, 14.89, +14.0
Au Au Ag Ag Au Au Au Au Au Au K Au, ×1, 14.84, +11.2
Ag Au Au Au Au K Au Au Au Ag Au Au, ×1, 14.81, +9.9
Au Ag Au Au Au Au K Au Au Au Ag Au, ×1, 14.91, +12.3
Au Au Au Au Au Au K Au Au Au Ag Ag, ×1, 14.84, +11.2
Ag Au K Au Au Au Ag Au Au Au Au Au, ×1, 14.85, +10.6
Au K Au Au Au Au Ag Au Au Au Ag Au, ×1, 14.81, +14.3
Au K Au Au Au Ag Au Au Au Au Au Ag, ×1, 14.86, +10.2
Au Au Au Au Au Au Ag Ag Au Au K Au, ×1, 14.89, +14.4
Au K Au Au Au Au Ag Au Ag Au Au Au, ×1, 14.87, +13.7
Ag Au Au Au Au K Au Au Au Au Ag Au, ×1, 14.88, +13.7
Au Au Ag Au Au Au Au Au Ag Au K Au, ×1, 14.84, +11.1
Au Au K Au Au Au Ag Ag Au Au Au Au, ×1, 14.84, +11.7
Au K Au Au Au Au Au Au Au Ag Au Ag, ×1, 14.86, +13.6
Au Au Ag Au Au Au Au Au Au K Ag Au, ×1, 14.92, +14.4
Au Ag Au Au Au Au Au Ag Au K Au Au, ×1, 14.86, +10.2
Au K Au Au Au Au Ag Au Au Ag Au Au, ×1, 14.86, +14.0
Au Au Ag Au Au Ag Au Au Au K Au Au, ×1, 14.85, +14.0
Au Au Ag Au Au Au Au Au Au Ag K Au, ×1, 14.86, +13.3
Au Ag Au Au Au Au K Au Au Ag Au Au, ×1, 14.91, +14.4
Ag Au Ag Au Au Au K Au Au Au Au Au, ×1, 14.85, +13.6
Au Au Au Au Au K Au Ag Au Ag Au Au, ×1, 14.84, +10.6
Au Au Au Au Au Au Ag Au Au Au K Ag, ×1, 14.89, +14.0
Au Au K Au Au Au Au Au Au Ag Ag Au, ×1, 14.87, +14.0
Au K Au Au Au Ag Au Ag Au Au Au Au, ×1, 14.85, +11.3
Au Au Ag Au Ag Au K Au Au Au Au Au, ×1, 14.87, +14.4
Au Ag Au Au Au K Au Au Au Au Ag Au, ×1, 14.85, +14.0
Au Au Au Au Au Au K Ag Au Au Ag Au, ×1, 14.76, +9.6
Au Au K Au Au Au Au Au Ag Au Ag Au, ×1, 14.86, +13.6
Au Au K Ag Au Au Au Au Au Ag Au Au, ×1, 14.88, +13.7
Au Ag Ag Au Au Au K Au Au Au Au Au, ×1, 14.88, +14.0
Au Au Au Au Ag Au Ag Au Au Au K Au, ×1, 14.85, +13.6
Au K Ag Au Au Au Ag Au Au Au Au Au, ×1, 14.93, +14.4
Au Au K Au Au Ag Au Au Au Ag Au Au, ×1, 14.91, +14.4
Au Ag Au Ag Au K Au Au Au Au Au Au, ×1, 14.86, +13.6
Au Ag Au Au Au K Au Au Au Ag Au Au, ×1, 14.76, +2.4, left the framework
Au Au K Au Ag Au Ag Au Au Au Au Au, ×1, 14.83, +11.1
Au Au Au Au Au K Au Au Au Ag Au Ag, ×1, 14.84, +11.3
Au Au Au Au Au Ag Au Au Au Ag K Au, ×1, 14.83, +14.3
Au Ag Au Au Au Au Au Au Au K Au Ag, ×1, 14.84, +10.6
Au Ag Au Au Au Au Ag Au Au K Au Au, ×1, 14.86, +13.3
Ag K Au Au Au Ag Au Au Au Au Au Au, ×1, 14.83, +11.3
Au Au K Au Au Au Ag Au Au Au Au Ag, ×1, 14.91, +11.7
Au Au Au Au Ag K Au Au Au Ag Au Au, ×1, 14.84, +11.2
Au Ag K Au Au Au Ag Au Au Au Au Au, ×1, 14.86, +13.3
Au Ag Au Au Ag Au Au Au Au K Au Au, ×1, 14.81, +10.0
Au Au K Ag Au Au Au Au Au Au Ag Au, ×1, 14.89, +14.0
Ag Au Au Au Au Au K Au Au Au Ag Au, ×1, 14.84, +10.3
Au Au Ag Au Au Au Ag Au Au K Au Au, ×1, 14.80, +14.3
Au K Au Au Au Ag Au Au Au Ag Au Au, ×1, 14.76, +2.4, left the framework
Au Au Ag Au Ag Au Au Au Au K Au Au, ×1, 14.88, +13.7
Au K Au Ag Au Au Au Au Au Ag Au Au, ×1, 14.87, +14.4
Au Au Ag Au Au K Au Au Au Ag Au Au, ×1, 14.87, +13.3
Ag Ag Au Au Au K Au Au Au Au Au Au, ×1, 14.88, +14.0
Au K Au Au Au Ag Au Au Ag Au Au Au, ×1, 14.82, +9.9
Au Au Au Au Au Ag Au Ag Au K Au Au, ×1, 14.85, +13.6
Au Au Au Au Au Au K Au Ag Au Ag Au, ×1, 14.82, +11.1
Au Ag Ag Au Au Au Au Au Au K Au Au, ×1, 14.83, +12.0
Au Ag Au Au Au K Au Ag Au Au Au Au, ×1, 14.87, +14.4
Au K Au Au Au Au Au Au Ag Ag Au Au, ×1, 14.89, +14.0
Au Au Ag Au Au Au Au Au Au Au K Ag, ×1, 14.76, +9.6
Au K Au Au Au Ag Au Au Au Au Ag Au, ×1, 14.87, +13.3
Au Au Au Ag Au Au K Au Au Au Ag Au, ×1, 14.90, +11.7
Au Au Ag Au Au Au Ag Au Au Au K Au, ×1, 14.77, +2.4
Ag Au K Au Au Au Au Au Au Au Ag Au, ×1, 14.86, +14.4
Au Au Au Au Au Ag K Au Au Au Ag Au, ×1, 14.87, +13.3
Au Au Ag Au Ag Au Au Au Au Au K Au, ×1, 14.84, +10.3
Au Au Ag Au Au K Au Au Au Au Ag Au, ×1, 14.81, +14.3
Au K Au Ag Au Ag Au Au Au Au Au Au, ×1, 14.83, +10.6

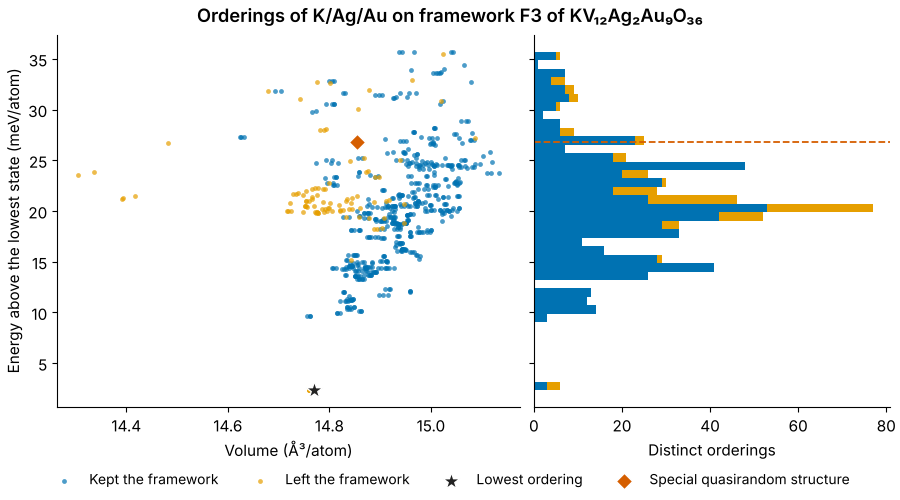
The 660 distinct orderings of K/Ag/Au in the 60-atom cell of framework F3 lie from +2.4 to +35.7 meV/atom once relaxed. The special quasirandom structure lies at +26.8. The mean over all arrangements is +20.5. In 96 the atoms left the framework.
